# Growing a film: the amorphous limit and substrates: Er3Bi8Sb, polymorph F1

Er3Bi8Sb is treated as an alloy, with no charges.

Five copies of S1, of 96 atoms each, were melted in the learned potential at 2000 K, which is superheated and no melting point, and held there for 8 ps. Each liquid was relaxed as it stood, and also cooled from 1500 to 400 K at 34.4 K/ps and then relaxed.

To melt it, the crystal was expanded and heated in steps. The slowest element's mean square displacement in each step, as the median of the five, and then in each held liquid over its second half:
```
1200 K  0.58 Å²
1600 K  2.86 Å²
2000 K  6.78 Å²
in the liquids: 10.3 10.9 15.2 10.5 13.4 Å²
```

Energies in meV/atom at 0 K. Strongest Bragg peak (S1 has 1.00; above 0.5 not counted as a glass).
```
melt  quench   E - E(S1)  V/V(S1)  Bragg peak
   1  at once     +125.8     1.01        0.26
   2  at once     +126.1     1.02        0.16
   3  at once     +125.6     1.01        0.15
   4  at once     +125.6     1.00        0.16
   5  at once     +124.0     1.02        0.14
   1  cooled      +119.0     1.01        0.15
   2  cooled      +101.2     1.00        0.16
   3  cooled       +99.5     1.01        0.20
   4  cooled      +103.3     1.01        0.16
   5  cooled      +105.2     1.00        0.16
at once: 5 glasses, lowest +124.0, mean +125.4, standard deviation 0.8
cooled: 5 glasses, lowest +99.5, mean +105.6, standard deviation 7.8
```

The samples are small and were cooled in picoseconds, so a real amorphous film would lie lower, and the limit is an upper bound. The standard deviation is between melts, and leaves out the error of the potential. Only lattices were compared, with nothing calculated of the interface or of reactions at it. Matches in large cells often arise by chance.

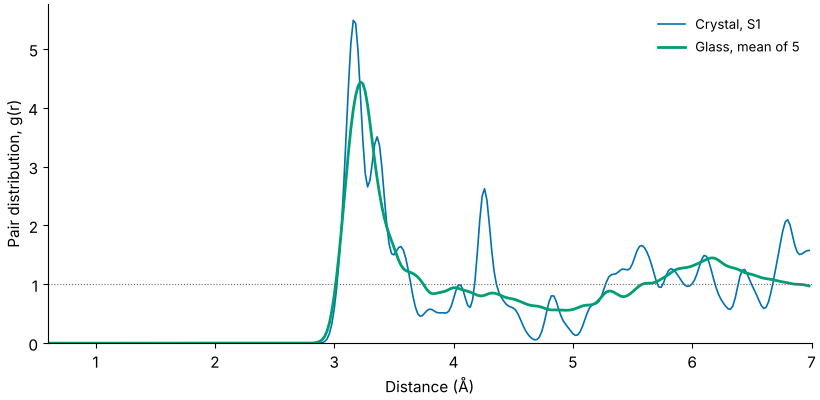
The pair distribution of all atoms in S1 and in the cooled glasses, broadened by 0.05 Å.

Each close polymorph's matches follow. Planes are indexed in the conventional cell on the first line, and a positive strain stretches the film.

```
F1: Cm, a b c 33.701 4.251 10.386, angles 90.0 97.1 90.0, from DFT, at this ordering's positions with shared sites taken as one
substrate  face        film plane  cells, film:substrate  area (Å²)  film's strains (%)
Cu         (1 1 1)     (0 0 1)                      1:13       71.4  +2.59 -2.88
MgO        (0 0 1)     (1 0 0)                      2:10       87.6  +0.78 -1.52
InP        (0 0 1)     (1 0 0)                       2:5       86.6  +0.20 -2.08
BaF2       (1 1 1)     (2 0 -1)                      1:5       82.3  +2.56 +1.14
substrates that match: 4 of 29
```

```
F2: Cm, a b c 33.760 4.236 10.410, angles 90.0 98.4 90.0, from DFT, at this ordering's positions with shared sites taken as one
substrate  face        film plane  cells, film:substrate  area (Å²)  film's strains (%)
MgO        (0 0 1)     (1 0 0)                      2:10       87.6  +0.54 -1.17
InP        (0 0 1)     (1 0 0)                       2:5       86.6  -0.04 -1.74
BaF2       (1 1 1)     (2 0 -1)                      1:5       82.3  +2.92 +2.12
Cu         (1 1 1)     (2 0 -1)                     1:15       82.4  +2.95 +2.15
substrates that match: 4 of 29
```

Those substrates' conventional cells, in Å, as relaxed in r²SCAN+rVV10:
```
Cu       Fm-3m     3.561 3.561 3.561
MgO      Fm-3m     4.187 4.187 4.187
InP      F-43m     5.887 5.887 5.887
BaF2     Fm-3m     6.166 6.166 6.166
```
